# The orderings of Ti2Si3Se9O on framework F1

The nominal charges in Ti2Si3Se9O are Ti +4, Si +4, Se -2 and O -2. This lists ways in which its elements can be arranged on one framework, each relaxed, atoms and cell together. These energies come from a learned interatomic potential, not from DFT, and are for static structures at zero pressure.

Framework F1 was taken from state S3. In its cell of 60 atoms, O and Se share sites, which gives 91390 arrangements. With the shared sites taken as alike it has space group Cm, and 2 symmetry operations map the cell on itself. 1518 distinct ones were relaxed. A lattice cluster expansion proposed most of them, by importance sampling, but every energy is the potential's own. In 558 the atoms left the framework as they relaxed.

The mean cell, in Å and degrees: a 3.466, b 14.201, c 28.551, α 93.8, β 93.4, γ 90.0
Its other atoms, in fractional coordinates:
Ti 0.053 0.939 0.099
Ti 0.006 0.551 0.014
Ti 0.364 0.603 0.710
Ti 0.807 0.703 0.622
Ti 0.552 0.444 0.098
Ti 0.506 0.048 0.016
Ti 0.855 0.098 0.708
Ti 0.313 0.196 0.623
Si 0.261 0.796 0.534
Si 0.211 0.887 0.425
Si 0.161 0.025 0.323
Si 0.126 0.857 0.221
Si 0.457 0.642 0.926
Si 0.407 0.776 0.821
Si 0.769 0.294 0.532
Si 0.709 0.391 0.419
Si 0.653 0.531 0.317
Si 0.613 0.365 0.224
Si 0.963 0.150 0.927
Si 0.910 0.285 0.822
The shared sites:
1 0.760 0.696 0.520
2 0.249 0.923 0.500
3 0.700 0.797 0.403
4 0.198 0.032 0.402
5 0.150 0.872 0.301
6 0.147 0.615 0.294
7 0.607 0.775 0.208
8 0.090 0.992 0.185
9 0.546 0.825 0.099
10 0.042 0.585 0.093
11 0.002 0.925 0.005
12 0.499 0.670 0.998
13 0.958 0.551 0.910
14 0.462 0.779 0.899
15 0.394 0.642 0.790
16 0.902 0.862 0.806
17 0.356 0.985 0.711
18 0.842 0.735 0.700
19 0.306 0.578 0.615
20 0.302 0.834 0.609
21 0.262 0.196 0.518
22 0.750 0.431 0.498
23 0.201 0.311 0.399
24 0.698 0.540 0.397
25 0.649 0.395 0.295
26 0.649 0.114 0.300
27 0.108 0.268 0.212
28 0.593 0.496 0.185
29 0.051 0.331 0.100
30 0.545 0.079 0.096
31 0.503 0.431 0.007
32 0.002 0.183 0.006
33 0.454 0.048 0.909
34 0.950 0.295 0.902
35 0.898 0.134 0.796
36 0.400 0.379 0.802
37 0.856 0.494 0.711
38 0.352 0.235 0.702
39 0.811 0.083 0.618
40 0.806 0.333 0.610

Each line gives the elements on the shared sites in that order, the space group before relaxing if it isn't P1, the number of arrangements that symmetry makes the same as this one, the relaxed volume in Å³/atom, and the energy in meV per atom above the lowest state of Ti2Si3Se9O that the search found. These are the 100 lowest of the 1518, in no order.

Se Se Se Se O Se Se Se Se Se Se Se Se Se Se Se Se Se Se Se Se O Se Se O Se Se Se Se Se Se Se Se O Se Se Se Se Se Se, Cm, ×1, 23.26, +8.8
Se O Se Se Se Se Se Se Se Se Se Se Se O Se Se Se Se Se Se Se Se Se Se Se Se Se Se Se Se Se Se Se O O Se Se Se Se Se, Cm, ×1, 23.30, +15.7, left the framework
Se Se Se O O Se Se O Se Se Se Se Se O Se Se Se Se Se Se Se Se Se Se Se Se Se Se Se Se Se Se Se Se Se Se Se Se Se Se, ×1, 23.47, +13.7, left the framework
Se Se Se Se O Se Se Se Se Se Se Se Se Se Se Se Se Se Se Se Se Se Se Se O Se Se O Se Se Se Se Se O Se Se Se Se Se Se, Cm, ×1, 23.35, +14.4
Se Se Se O Se Se Se Se Se Se Se Se Se Se Se Se Se Se Se Se Se Se Se Se O Se Se Se Se Se Se Se Se O O Se Se Se Se Se, ×1, 23.47, +17.4, left the framework
Se Se Se O O Se Se Se Se Se Se Se Se Se Se Se Se Se Se Se Se O Se O Se Se Se Se Se Se Se Se Se Se Se Se Se Se Se Se, ×1, 23.48, +10.7, left the framework
Se O Se Se Se Se Se Se Se Se Se Se Se O Se Se Se Se Se Se Se O Se Se O Se Se Se Se Se Se Se Se Se Se Se Se Se Se Se, Cm, ×1, 23.33, +11.9, left the framework
Se Se Se Se Se Se Se Se Se Se Se Se Se Se Se Se Se Se Se Se Se O Se O O Se Se Se Se Se Se Se Se O Se Se Se Se Se Se, Cm, ×1, 23.54, +9.4, left the framework
Se Se Se Se O Se Se Se Se Se Se Se Se Se O Se Se Se Se Se Se Se Se O O Se Se Se Se Se Se Se Se Se Se Se Se Se Se Se, Cm, ×1, 23.38, +16.7
Se Se Se O O Se Se Se Se Se Se Se Se Se O Se Se Se Se Se Se Se Se Se O Se Se Se Se Se Se Se Se Se Se Se Se Se Se Se, ×1, 23.38, +16.8
Se Se Se O Se Se Se Se Se Se Se Se Se Se Se Se Se Se Se Se Se O Se Se O Se Se Se Se Se Se Se Se O Se Se Se Se Se Se, ×1, 23.37, +12.1
Se O Se Se Se Se Se Se Se Se Se Se Se O Se Se Se Se Se Se Se O Se Se Se Se Se Se Se Se Se Se Se O Se Se Se Se Se Se, Cm, ×1, 23.17, +11.5
Se Se Se Se Se Se Se Se Se Se Se Se Se Se Se Se Se Se Se Se Se Se Se O O Se Se O Se Se Se Se Se O Se Se Se Se Se Se, Cm, ×1, 23.48, +13.7
Se O Se Se O Se Se Se Se Se Se Se Se O O Se Se Se Se Se Se Se Se Se Se Se Se Se Se Se Se Se Se Se Se Se Se Se Se Se, Cm, ×1, 23.52, +15.7
Se Se Se Se O Se Se Se Se Se Se Se Se Se Se Se Se Se Se Se Se Se Se Se O Se Se Se Se Se Se Se Se O O Se Se Se Se Se, Cm, ×1, 23.36, +13.5, left the framework
Se Se Se Se O Se Se Se Se Se Se Se Se Se Se Se Se Se Se Se Se O Se O O Se Se Se Se Se Se Se Se Se Se Se Se Se Se Se, Cm, ×1, 23.41, +7.8
Se Se Se O O Se Se Se Se Se Se Se Se Se Se Se Se Se Se Se Se O Se Se O Se Se Se Se Se Se Se Se Se Se Se Se Se Se Se, ×1, 23.22, +4.4
Se Se Se Se O Se Se Se Se Se Se Se Se Se Se Se Se Se Se Se Se Se Se O O Se Se O Se Se Se Se Se Se Se Se Se Se Se Se, Cm, ×1, 23.42, +13.4
Se Se Se Se O Se Se O Se Se Se Se Se O Se Se Se Se Se Se Se Se Se Se O Se Se Se Se Se Se Se Se Se Se Se Se Se Se Se, Cm, ×1, 23.35, +14.4
Se Se Se Se O Se Se Se Se Se Se Se Se Se Se Se Se Se Se Se Se O Se O Se Se Se Se Se Se Se Se Se O Se Se Se Se Se Se, Cm, ×1, 23.47, +16.7
Se Se Se O O Se Se Se Se Se Se Se Se Se Se Se Se Se Se Se Se O Se Se Se Se Se Se Se Se Se Se Se O Se Se Se Se Se Se, ×1, 23.28, +7.1
Se Se Se O O Se Se Se Se Se Se Se Se Se Se Se Se Se Se Se Se Se Se Se O Se Se O Se Se Se Se Se Se Se Se Se Se Se Se, ×1, 23.32, +11.3
Se Se Se O O Se Se Se Se Se Se Se Se Se Se Se Se Se Se Se Se Se Se Se Se Se Se Se Se Se Se Se Se O O Se Se Se Se Se, ×1, 23.56, +11.7, left the framework
Se Se Se O Se Se Se Se Se Se Se Se Se Se Se Se Se Se Se Se Se O Se O O Se Se Se Se Se Se Se Se Se Se Se Se Se Se Se, ×1, 23.58, +10.2, left the framework
Se O Se Se Se Se Se Se Se Se Se Se Se O Se Se Se Se Se Se Se O Se O Se Se Se Se Se Se Se Se Se Se Se Se Se Se Se Se, Cm, ×1, 23.45, +17.3
Se Se Se O O Se Se Se Se Se Se Se Se Se Se Se Se Se Se Se Se Se Se Se O Se Se Se Se Se Se Se Se Se O Se Se Se Se Se, ×1, 23.37, +16.7
Se Se Se O Se Se Se Se Se Se Se Se Se Se Se Se Se Se Se Se Se Se Se O O Se Se O Se Se Se Se Se Se Se Se Se Se Se Se, ×1, 23.60, +16.3, left the framework
Se Se Se Se O Se Se Se Se Se Se Se Se Se Se Se Se Se Se Se Se Se Se O O Se Se Se Se Se Se Se Se Se O Se Se Se Se Se, Cm, ×1, 23.38, +16.8
Se Se Se O Se Se Se Se Se Se Se Se Se Se Se Se Se Se Se Se Se O Se O Se Se Se Se Se Se Se Se Se O Se Se Se Se Se Se, ×1, 23.56, +16.1, left the framework
Se O Se Se Se Se Se Se Se Se Se Se Se O Se Se Se Se Se Se Se Se Se O O Se Se Se Se Se Se Se Se Se Se Se Se Se Se Se, Cm, ×1, 23.29, +7.1
Se Se Se O Se Se Se Se Se Se Se Se Se Se Se Se Se Se Se Se Se Se Se O O Se Se Se Se Se Se Se Se O Se Se Se Se Se Se, ×1, 23.39, +6.7
Se O Se O Se Se Se Se Se Se Se Se Se O Se Se Se Se Se Se Se Se Se Se O Se Se Se Se Se Se Se Se Se Se Se Se Se Se Se, Cm, ×1, 23.48, +16.7
Se O Se Se Se Se Se Se Se Se Se Se Se O Se Se Se Se Se Se Se Se Se O Se Se Se Se Se Se Se Se Se O Se Se Se Se Se Se, Cm, ×1, 23.31, +11.9
Se O Se O Se Se Se Se Se Se Se Se Se O Se Se Se Se Se Se Se Se Se Se Se Se Se Se Se Se Se Se Se O Se Se Se Se Se Se, Cm, ×1, 23.45, +15.3
Se O Se Se O Se Se Se Se Se Se Se Se O Se Se Se Se Se Se Se Se Se Se O Se Se Se Se Se Se Se Se Se Se Se Se Se Se Se, Cm, ×1, 23.27, +8.8
Se Se Se Se O Se Se Se Se Se Se Se Se Se Se Se Se Se Se Se Se Se Se O O Se Se Se Se Se Se Se Se O Se Se Se Se Se Se, Cm, ×1, 23.27, +4.4
Se Se Se O O Se Se Se Se Se Se Se Se Se Se Se Se Se Se Se Se Se Se Se O Se Se Se Se Se Se Se Se O Se Se Se Se Se Se, ×1, 23.28, +4.1
Se O Se Se O Se Se Se Se Se Se Se Se O Se Se Se Se Se Se Se Se Se Se Se Se Se Se Se Se Se Se Se O Se Se Se Se Se Se, Cm, ×1, 23.34, +9.4
Se O Se Se Se Se Se Se Se Se Se Se Se O Se Se Se Se Se Se Se Se Se Se O Se Se Se Se Se Se Se Se O Se Se Se Se Se Se, Cm, ×1, 23.21, +9.7
Se O Se O Se Se Se Se Se Se Se Se Se O Se Se Se Se Se Se Se Se Se O Se Se Se Se Se Se Se Se Se Se Se Se Se Se Se Se, Cm, ×1, 23.55, +16.1, left the framework
Se Se Se O O Se Se Se Se Se Se Se Se Se Se Se Se Se Se Se Se Se Se O O Se Se Se Se Se Se Se Se Se Se Se Se Se Se Se, ×1, 23.20, +0.1
Se O Se Se O Se Se Se Se Se Se Se Se O Se Se Se Se Se Se Se Se Se O Se Se Se Se Se Se Se Se Se Se Se Se Se Se Se Se, Cm, ×1, 23.37, +12.1
Se O Se O O Se Se Se Se Se Se Se Se O Se Se Se Se Se Se Se Se Se Se Se Se Se Se Se Se Se Se Se Se Se Se Se Se Se Se, Cm, ×1, 23.54, +9.4
Se Se Se O O Se Se Se Se Se Se Se Se Se Se Se Se Se Se Se Se Se Se O Se Se Se Se Se Se Se Se Se O Se Se Se Se Se Se, ×1, 23.44, +7.4, left the framework
Se Se Se Se O Se Se Se Se Se Se Se Se O O Se Se Se Se Se Se O Se Se Se Se Se Se Se Se Se Se Se Se Se Se Se Se Se Se, Cm, ×1, 23.41, +16.8
Se Se Se O Se Se Se Se Se Se Se Se Se O Se Se Se Se Se Se Se Se Se O Se Se Se Se Se Se Se Se Se O Se Se Se Se Se Se, ×1, 23.40, +10.4
Se O Se Se Se Se Se Se Se Se Se Se Se Se Se Se Se Se Se Se Se Se Se O O Se Se Se Se Se Se Se Se O Se Se Se Se Se Se, Cm, ×1, 23.28, +6.8
Se Se Se O Se Se Se Se Se Se Se Se Se O Se Se Se Se Se Se Se Se Se O O Se Se Se Se Se Se Se Se Se Se Se Se Se Se Se, ×1, 23.44, +7.4, left the framework
Se O Se O Se Se Se Se Se Se Se Se Se Se Se Se Se Se Se Se Se Se Se Se O Se Se Se Se Se Se Se Se O Se Se Se Se Se Se, Cm, ×1, 23.48, +16.1
Se Se Se Se O Se Se Se Se Se Se Se Se O Se Se Se Se Se Se Se Se Se O Se Se Se Se Se Se Se Se Se O Se Se Se Se Se Se, Cm, ×1, 23.34, +10.2
Se Se Se O O Se Se Se Se Se Se Se Se O Se Se Se Se Se Se Se Se Se Se Se Se Se Se Se Se Se Se Se O Se Se Se Se Se Se, ×1, 23.33, +4.2
Se O Se O O Se Se Se Se Se Se Se Se Se Se Se Se Se Se Se Se Se Se O Se Se Se Se Se Se Se Se Se Se Se Se Se Se Se Se, Cm, ×1, 23.59, +10.2, left the framework
Se O Se Se O Se Se Se Se Se Se Se Se Se Se Se Se Se Se Se Se Se Se Se O Se Se Se Se Se Se Se Se O Se Se Se Se Se Se, Cm, ×1, 23.34, +8.9
Se Se Se Se O Se Se Se Se Se Se Se Se O Se Se Se Se Se Se Se Se Se O O Se Se Se Se Se Se Se Se Se Se Se Se Se Se Se, Cm, ×1, 23.26, +4.2
Se Se Se O O Se Se Se Se Se Se Se Se O Se Se Se Se Se Se Se Se Se Se O Se Se Se Se Se Se Se Se Se Se Se Se Se Se Se, ×1, 23.26, +4.4
Se O Se O Se Se Se Se Se Se Se Se Se Se Se Se Se Se Se Se Se Se Se O Se Se Se Se Se Se Se Se Se O Se Se Se Se Se Se, Cm, ×1, 23.62, +16.3, left the framework
Se Se Se Se Se Se Se Se Se Se Se Se Se O Se Se Se Se Se Se Se Se Se O O Se Se Se Se Se Se Se Se O Se Se Se Se Se Se, ×1, 23.32, +4.2
Se O Se O Se Se Se Se Se Se Se Se Se Se Se Se Se Se Se Se Se Se Se O O Se Se Se Se Se Se Se Se Se Se Se Se Se Se Se, Cm, ×1, 23.50, +10.7, left the framework
Se Se Se O Se Se Se Se Se Se Se Se Se O Se Se Se Se Se Se Se Se Se Se O Se Se Se Se Se Se Se Se O Se Se Se Se Se Se, ×1, 23.34, +10.2
Se Se Se Se Se Se Se Se Se Se Se Se Se O O Se Se Se Se Se Se O Se Se Se Se Se Se Se Se Se Se Se O Se Se Se Se Se Se, ×1, 23.30, +15.7
Se O Se Se O Se Se Se Se Se Se Se Se Se Se Se Se Se Se Se Se Se Se O Se Se Se Se Se Se Se Se Se O Se Se Se Se Se Se, Cm, ×1, 23.48, +13.4
Se O Se O O Se Se Se Se Se Se Se Se Se Se Se Se Se Se Se Se Se Se Se Se Se Se Se Se Se Se Se Se O Se Se Se Se Se Se, Cm, ×1, 23.72, +10.2
Se Se Se O O Se Se Se Se Se Se Se Se O Se Se Se Se Se Se Se Se Se O Se Se Se Se Se Se Se Se Se Se Se Se Se Se Se Se, ×1, 23.40, +6.7
Se Se Se Se O Se Se Se Se Se Se Se Se O Se Se Se Se Se Se Se Se Se Se O Se Se Se Se Se Se Se Se O Se Se Se Se Se Se, Cm, ×1, 23.18, +5.8
Se O Se Se O Se Se Se Se Se Se Se Se Se Se Se Se Se Se Se Se Se Se O O Se Se Se Se Se Se Se Se Se Se Se Se Se Se Se, Cm, ×1, 23.22, +4.4
Se O Se O O Se Se Se Se Se Se Se Se Se Se Se Se Se Se Se Se Se Se Se O Se Se Se Se Se Se Se Se Se Se Se Se Se Se Se, Cm, ×1, 23.42, +7.8
Se Se Se Se O Se Se Se Se Se Se Se Se O Se Se Se Se Se Se Se Se Se Se O Se Se O Se Se Se Se Se Se Se Se Se Se Se Se, Cm, ×1, 23.36, +16.5
Se O Se Se O Se Se Se Se Se Se Se Se Se Se Se Se Se Se Se Se O Se O Se Se Se Se Se Se Se Se Se Se Se Se Se Se Se Se, Cm, ×1, 23.46, +15.4, left the framework
Se Se Se Se O Se Se Se Se Se Se Se Se O Se Se Se Se Se Se Se O Se Se Se Se Se Se Se Se Se Se Se O Se Se Se Se Se Se, Cm, ×1, 23.20, +9.7
Se Se Se Se O Se Se O Se Se Se Se Se Se Se Se Se Se Se Se Se Se Se O O Se Se Se Se Se Se Se Se Se Se Se Se Se Se Se, Cm, ×1, 23.32, +11.3
Se Se Se O O Se Se O Se Se Se Se Se Se Se Se Se Se Se Se Se Se Se Se O Se Se Se Se Se Se Se Se Se Se Se Se Se Se Se, ×1, 23.42, +13.4, left the framework
Se O Se O O Se Se Se Se Se Se Se Se Se Se Se Se Se Se Se Se O Se Se Se Se Se Se Se Se Se Se Se Se Se Se Se Se Se Se, Cm, ×1, 23.44, +9.8, left the framework
Se Se Se Se Se Se Se Se Se Se Se Se Se O O Se Se Se Se Se Se Se Se Se O Se Se Se Se Se Se Se Se O Se Se Se Se Se Se, ×1, 23.32, +12.9, left the framework
Se Se Se Se O Se Se Se Se Se Se Se Se O Se Se Se Se Se Se Se O Se Se O Se Se Se Se Se Se Se Se Se Se Se Se Se Se Se, Cm, ×1, 23.34, +8.9, left the framework
Se Se Se O O Se Se O Se Se Se Se Se Se Se Se Se Se Se Se Se Se Se Se Se Se Se Se Se Se Se Se Se O Se Se Se Se Se Se, ×1, 23.60, +15.0, left the framework
Se Se Se Se Se Se Se Se Se Se Se Se Se O Se Se Se Se Se Se Se Se Se O Se Se Se Se Se Se Se Se Se O O Se Se Se Se Se, ×1, 23.42, +15.7, left the framework
Se Se Se Se Se Se Se Se Se Se Se Se Se O Se Se Se Se Se Se Se O Se O Se Se Se Se Se Se Se Se Se O Se Se Se Se Se Se, ×1, 23.45, +15.3
Se Se Se Se O Se Se Se Se Se Se Se Se O O Se Se Se Se Se Se Se Se O Se Se Se Se Se Se Se Se Se Se Se Se Se Se Se Se, Cm, ×1, 23.48, +17.3
Se Se Se Se Se Se Se Se Se Se Se Se Se O Se Se Se Se Se Se Se Se Se O O Se Se O Se Se Se Se Se Se Se Se Se Se Se Se, ×1, 23.60, +15.0, left the framework
Se Se Se O O Se Se Se Se Se Se Se Se O O Se Se Se Se Se Se Se Se Se Se Se Se Se Se Se Se Se Se Se Se Se Se Se Se Se, ×1, 23.48, +11.8
Se Se Se O Se Se Se Se Se Se Se Se Se O Se Se Se Se Se Se Se O Se Se Se Se Se Se Se Se Se Se Se O Se Se Se Se Se Se, ×1, 23.30, +11.9
Se O Se Se Se Se Se Se Se Se Se Se Se Se Se Se Se Se Se Se Se O Se Se O Se Se Se Se Se Se Se Se O Se Se Se Se Se Se, Cm, ×1, 23.27, +11.1
Se Se Se Se Se Se Se Se Se Se Se Se Se O Se Se Se Se Se Se Se O Se O O Se Se Se Se Se Se Se Se Se Se Se Se Se Se Se, ×1, 23.72, +10.2, left the framework
Se Se Se O Se Se Se Se Se Se Se Se Se O Se Se Se Se Se Se Se O Se Se O Se Se Se Se Se Se Se Se Se Se Se Se Se Se Se, ×1, 23.49, +13.4
Se Se Se Se O Se Se Se Se Se Se Se Se O Se Se Se Se Se Se Se Se Se Se Se Se Se Se Se Se Se Se Se O O Se Se Se Se Se, Cm, ×1, 23.32, +12.9, left the framework
Se Se Se Se Se Se Se Se Se Se Se Se Se O O Se Se Se Se Se Se Se Se O Se Se Se Se Se Se Se Se Se O Se Se Se Se Se Se, ×1, 23.45, +15.2
Se Se Se Se O Se Se Se Se Se Se Se Se O Se Se Se Se Se Se Se O Se O Se Se Se Se Se Se Se Se Se Se Se Se Se Se Se Se, Cm, ×1, 23.47, +16.1
Se Se Se Se Se Se Se Se Se Se Se Se Se O Se Se Se Se Se Se Se Se Se Se O Se Se Se Se Se Se Se Se O O Se Se Se Se Se, ×1, 23.31, +13.1, left the framework
Se Se Se O O Se Se Se Se Se Se Se Se O Se Se Se Se Se Se Se O Se Se Se Se Se Se Se Se Se Se Se Se Se Se Se Se Se Se, ×1, 23.29, +6.8
Se Se Se Se Se Se Se Se Se Se Se Se Se O O Se Se Se Se Se Se Se Se O O Se Se Se Se Se Se Se Se Se Se Se Se Se Se Se, ×1, 23.56, +11.7
Se O Se Se O Se Se Se Se Se Se Se Se Se Se Se Se Se Se Se Se O Se Se O Se Se Se Se Se Se Se Se Se Se Se Se Se Se Se, Cm, ×1, 23.22, +8.3
Se Se Se O O Se Se O Se Se Se Se Se Se Se Se Se Se Se Se Se Se Se O Se Se Se Se Se Se Se Se Se Se Se Se Se Se Se Se, ×1, 23.59, +16.3, left the framework
Se O Se Se Se Se Se Se Se Se Se Se Se Se Se Se Se Se Se Se Se O Se O Se Se Se Se Se Se Se Se Se O Se Se Se Se Se Se, Cm, ×1, 23.46, +17.2
Se Se Se Se O Se Se Se Se Se Se Se Se O O Se Se Se Se Se Se Se Se Se Se Se Se Se Se Se Se Se Se O Se Se Se Se Se Se, Cm, ×1, 23.30, +13.1
Se O Se O Se Se Se Se Se Se Se Se Se Se Se Se Se Se Se Se Se O Se Se Se Se Se Se Se Se Se Se Se O Se Se Se Se Se Se, Cm, ×1, 23.44, +17.3
Se Se Se O Se Se Se Se Se Se Se Se Se O Se Se Se Se Se Se Se O Se O Se Se Se Se Se Se Se Se Se Se Se Se Se Se Se Se, ×1, 23.62, +16.3, left the framework
Se Se Se Se Se Se Se Se Se Se Se Se Se O Se Se Se Se Se Se Se O Se Se O Se Se Se Se Se Se Se Se O Se Se Se Se Se Se, ×1, 23.34, +9.4
Se O Se Se Se Se Se Se Se Se Se Se Se Se Se Se Se Se Se Se Se O Se O O Se Se Se Se Se Se Se Se Se Se Se Se Se Se Se, Cm, ×1, 23.44, +9.8, left the framework
Se Se Se Se O Se Se Se Se Se Se Se Se O O Se Se Se Se Se Se Se Se Se O Se Se Se Se Se Se Se Se Se Se Se Se Se Se Se, Cm, ×1, 23.36, +13.4
Se O Se O Se Se Se Se Se Se Se Se Se Se Se Se Se Se Se Se Se O Se Se O Se Se Se Se Se Se Se Se Se Se Se Se Se Se Se, Cm, ×1, 23.46, +15.4, left the framework

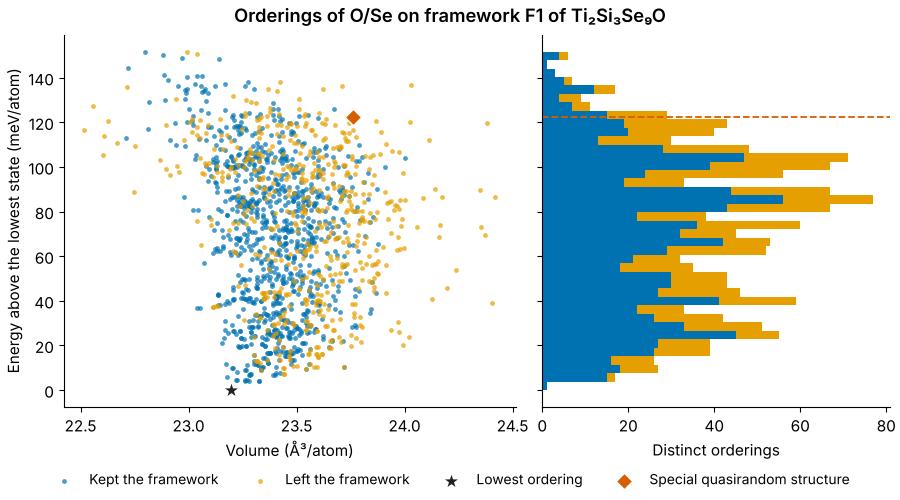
A sample of 1,518 orderings of O/Se in the 60-atom cell of framework F1, weighted towards low energies, lies from +0.1 to +151.7 meV/atom once relaxed. The special quasirandom structure lies at +122.5. In 558 the atoms left the framework.
